# Thermoelectric transport: SmMgScInF11, polymorph F1

The bands are VASP's, in r²SCAN, with a Hubbard U where the polymorph has one.

The nominal charges in SmMgScInF11 are Sm +3, Mg +2, Sc +3, In +3 and F -1.

## Thermoelectric transport in SmMgScInF11 (F1)

The values are those of state F1-1, which stands for the polymorph. The bands, and any rates of scattering, are those of the calculation of the carriers.

### From the bands alone

The Seebeck coefficient S is the mean entropy that a carrier takes with it, over its charge. It depends on how the time between collisions changes with energy, and not on its size, so with few carriers, all of one kind, the bands nearly settle it. Rigid bands are filled to each doping. Two simple models show how much it hangs on the scattering: one time for all carriers, and a rate in proportion to the density of states, as sound waves give. σ/τ is the conductivity for each second of that one time. A mean S is tr(σS)/tr σ, in which each direction counts by its conductivity, so off-diagonal terms can put it outside the three entries shown. The second model's rate can turn the sign of S, which is that model's doing and no prediction. Where heat excites about as many carriers as the doping gives, electrons and holes cancel in S, which then hangs on the gap and on the ratio of their times.

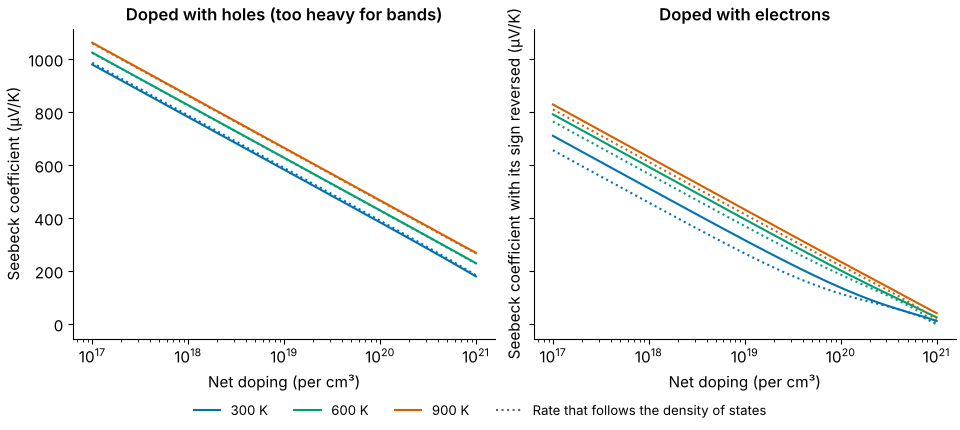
The Seebeck coefficient of SmMgScInF11 (F1) from its bands alone, for grains side by side. Solid lines give every carrier the same time between collisions, and dotted ones a rate of scattering in proportion to the density of states. Where the carriers are too heavy for bands, the values are only formal.

With holes, which are too heavy for band transport, so that these are formal values, BoltzTraP2's sums give the following, with S in μV/K:

| T (K) | Net doping per cm³ | Fermi level into the band (eV) | S xx | S yy | S zz | Mean S | Mean S in the second model | σ/τ (S/(m s)) |
| --- | --- | --- | --- | --- | --- | --- | --- | --- |
| 300 | 10¹⁷ | −0.264 | +1001 | +1016 | +970 | +979 | +986 | 7.76×10¹³ |
| 300 | 3×10¹⁷ | −0.235 | +907 | +921 | +875 | +885 | +891 | 2.33×10¹⁴ |
| 300 | 10¹⁸ | −0.204 | +803 | +817 | +772 | +781 | +788 | 7.76×10¹⁴ |
| 300 | 3×10¹⁸ | −0.176 | +708 | +722 | +677 | +686 | +693 | 2.33×10¹⁵ |
| 300 | 10¹⁹ | −0.144 | +605 | +619 | +573 | +582 | +589 | 7.75×10¹⁵ |
| 300 | 3×10¹⁹ | −0.116 | +510 | +524 | +478 | +488 | +494 | 2.32×10¹⁶ |
| 300 | 10²⁰ | −0.084 | +406 | +420 | +374 | +383 | +390 | 7.68×10¹⁶ |
| 300 | 3×10²⁰ | −0.055 | +313 | +325 | +278 | +287 | +294 | 2.26×10¹⁷ |
| 300 | 10²¹ | −0.020 | +212 | +220 | +169 | +179 | +184 | 6.97×10¹⁷ |
| 600 | 10¹⁷ | −0.562 | +1092 | +1052 | +1015 | +1024 | +1023 | 4.20×10¹³ |
| 600 | 3×10¹⁷ | −0.505 | +998 | +957 | +920 | +930 | +929 | 1.26×10¹⁴ |
| 600 | 10¹⁸ | −0.443 | +894 | +853 | +816 | +826 | +825 | 4.20×10¹⁴ |
| 600 | 3×10¹⁸ | −0.386 | +799 | +759 | +722 | +731 | +730 | 1.26×10¹⁵ |
| 600 | 10¹⁹ | −0.323 | +696 | +655 | +618 | +627 | +626 | 4.20×10¹⁵ |
| 600 | 3×10¹⁹ | −0.267 | +601 | +560 | +523 | +533 | +532 | 1.26×10¹⁶ |
| 600 | 10²⁰ | −0.204 | +497 | +456 | +419 | +429 | +428 | 4.17×10¹⁶ |
| 600 | 3×10²⁰ | −0.146 | +403 | +361 | +324 | +334 | +333 | 1.23×10¹⁷ |
| 600 | 10²¹ | −0.080 | +302 | +256 | +219 | +229 | +227 | 3.86×10¹⁷ |
| 900 | 10¹⁷ | −0.874 | +1136 | +1074 | +1050 | +1062 | +1059 | 2.85×10¹³ |
| 900 | 3×10¹⁷ | −0.788 | +1041 | +979 | +956 | +967 | +965 | 8.54×10¹³ |
| 900 | 10¹⁸ | −0.695 | +938 | +875 | +852 | +863 | +861 | 2.85×10¹⁴ |
| 900 | 3×10¹⁸ | −0.610 | +843 | +780 | +757 | +769 | +766 | 8.54×10¹⁴ |
| 900 | 10¹⁹ | −0.516 | +739 | +677 | +654 | +665 | +663 | 2.85×10¹⁵ |
| 900 | 3×10¹⁹ | −0.431 | +645 | +582 | +559 | +570 | +568 | 8.53×10¹⁵ |
| 900 | 10²⁰ | −0.337 | +541 | +478 | +455 | +466 | +464 | 2.83×10¹⁶ |
| 900 | 3×10²⁰ | −0.251 | +447 | +383 | +360 | +372 | +369 | 8.39×10¹⁶ |
| 900 | 10²¹ | −0.154 | +343 | +278 | +256 | +268 | +266 | 2.68×10¹⁷ |

With four different tenths of the k-points left out of the fit, the mean S at 300 K and 10¹⁹ holes per cm³ is +582.1, +582.1, +581.2 and +582.2.

With electrons, BoltzTraP2's sums give the following, with S in μV/K:

| T (K) | Net doping per cm³ | Fermi level into the band (eV) | S xx | S yy | S zz | Mean S | Mean S in the second model | σ/τ (S/(m s)) |
| --- | --- | --- | --- | --- | --- | --- | --- | --- |
| 300 | 10¹⁷ | −0.150 | −648 | −720 | −706 | −710 | −656 | 2.39×10¹⁵ |
| 300 | 3×10¹⁷ | −0.121 | −553 | −625 | −612 | −616 | −561 | 7.16×10¹⁵ |
| 300 | 10¹⁸ | −0.090 | −450 | −522 | −508 | −512 | −458 | 2.38×10¹⁶ |
| 300 | 3×10¹⁸ | −0.061 | −355 | −427 | −414 | −418 | −365 | 7.13×10¹⁶ |
| 300 | 10¹⁹ | −0.028 | −252 | −325 | −312 | −316 | −266 | 2.36×10¹⁷ |
| 300 | 3×10¹⁹ | +0.005 | −159 | −235 | −223 | −227 | −184 | 6.91×10¹⁷ |
| 300 | 10²⁰ | +0.052 | −61 | −142 | −134 | −137 | −114 | 2.17×10¹⁸ |
| 300 | 3×10²⁰ | +0.127 | +15 | −66 | −72 | −70 | −68 | 6.05×10¹⁸ |
| 300 | 10²¹ | +0.349 | +40 | −15 | −5 | −11 | +2 | 1.80×10¹⁹ |
| 600 | 10¹⁷ | −0.355 | −706 | −792 | −792 | −791 | −764 | 2.14×10¹⁵ |
| 600 | 3×10¹⁷ | −0.298 | −611 | −698 | −697 | −697 | −670 | 6.43×10¹⁵ |
| 600 | 10¹⁸ | −0.236 | −507 | −594 | −594 | −593 | −566 | 2.14×10¹⁶ |
| 600 | 3×10¹⁸ | −0.179 | −413 | −499 | −499 | −498 | −472 | 6.42×10¹⁶ |
| 600 | 10¹⁹ | −0.115 | −309 | −396 | −396 | −395 | −370 | 2.14×10¹⁷ |
| 600 | 3×10¹⁹ | −0.054 | −214 | −302 | −303 | −302 | −279 | 6.36×10¹⁷ |
| 600 | 10²⁰ | +0.021 | −108 | −200 | −204 | −202 | −186 | 2.07×10¹⁸ |
| 600 | 3×10²⁰ | +0.118 | −9 | −111 | −118 | −116 | −109 | 6.01×10¹⁸ |
| 600 | 10²¹ | +0.339 | +35 | −27 | −19 | −25 | −2 | 1.67×10¹⁹ |
| 900 | 10¹⁷ | −0.577 | −738 | −826 | −830 | −829 | −810 | 2.01×10¹⁵ |
| 900 | 3×10¹⁷ | −0.492 | −643 | −732 | −736 | −734 | −715 | 6.03×10¹⁵ |
| 900 | 10¹⁸ | −0.398 | −539 | −628 | −632 | −630 | −612 | 2.01×10¹⁶ |
| 900 | 3×10¹⁸ | −0.313 | −445 | −533 | −537 | −536 | −517 | 6.02×10¹⁶ |
| 900 | 10¹⁹ | −0.218 | −341 | −430 | −434 | −432 | −414 | 2.00×10¹⁷ |
| 900 | 3×10¹⁹ | −0.129 | −245 | −335 | −339 | −338 | −320 | 5.99×10¹⁷ |
| 900 | 10²⁰ | −0.024 | −139 | −232 | −237 | −235 | −220 | 1.97×10¹⁸ |
| 900 | 3×10²⁰ | +0.097 | −40 | −138 | −143 | −142 | −130 | 5.66×10¹⁸ |
| 900 | 10²¹ | +0.312 | −28 | −40 | −38 | −41 | −16 | 1.47×10¹⁹ |

With four different tenths of the k-points left out of the fit, the mean S at 300 K and 10¹⁹ electrons per cm³ is −316.7, −316.6, −316.0 and −318.7.

### With calculated scattering

The power factor S²σ needs the time between collisions, which the calculation of the mobility gave state by state. The figure of merit is zT = S²σT/(κₑ + κₗ), where κₑ is the heat that the carriers conduct and κₗ the lattice's. The means are for grains side by side, which is the most that a polycrystal can conduct. In their Seebeck coefficient each direction counts by its conductivity, whereas AMSET's printout, shown with the mobility, has the plain mean. By convention here, the highest power factor is sought only where the Seebeck coefficient is at least 100 μV/K in size, and the highest zT at any doping. L = κₑ/σT is the Lorenz number, which tends to π²k²/3e² in a metal. The lattice's conductivity is the polymorph's mean from its phonons in the learned potential, with that calculation's limits, which grow when it is hot: 1.9 W/(m K) at 300 K, 1.5 W/(m K) at 600 K and 1.3 W/(m K) at 900 K.

κₗ here is the first run's, which a later one replaces, so zT is in doubt.

With electrons at 300 K, the tensors that AMSET returned give:

| Electrons per cm³ | σ (S/cm) | S (μV/K) | S²σ (μW/(cm K²)) | κₑ (W/(m K)) | L (10⁻⁸ V²/K²) | zT |
| --- | --- | --- | --- | --- | --- | --- |
| 3×10¹⁷ | 0.228 | −554 | 0.0699 | 6.78×10⁻⁵ | 0.99 | 0.0011 |
| 10¹⁸ | 0.718 | −453 | 0.147 | 2.20×10⁻⁴ | 1.02 | 0.0023 |
| 3×10¹⁸ | 2.00 | −362 | 0.261 | 6.41×10⁻⁴ | 1.07 | 0.0041 |
| 10¹⁹ | 5.95 | −263 | 0.412 | 0.00207 | 1.16 | 0.0065 |
| 3×10¹⁹ | 15.1 | −179 | 0.486 | 0.00597 | 1.32 | 0.0077 |
| 10²⁰ | 37.2 | −108 | 0.433 | 0.0183 | 1.64 | 0.0068 |
| 3×10²⁰ | 94.6 | −67 | 0.419 | 0.0526 | 1.85 | 0.0065 |

The power factor peaks, between those rows, at 0.487 μW/(cm K²), with 3.4×10¹⁹ electrons per cm³ and S = −172 μV/K. The coarser mesh gives 0.502. The figure of merit peaks, between those rows, at 0.00769, with 3.4×10¹⁹ electrons per cm³ and S = −172 μV/K. The coarser mesh gives 0.00794. The best row has zT = 4.86×10⁻⁵ W/(m K²) × 300 K / (0.00597 + 1.89) W/(m K) = 0.0077.

With electrons at 600 K, the tensors that AMSET returned give:

| Electrons per cm³ | σ (S/cm) | S (μV/K) | S²σ (μW/(cm K²)) | κₑ (W/(m K)) | L (10⁻⁸ V²/K²) | zT |
| --- | --- | --- | --- | --- | --- | --- |
| 3×10¹⁷ | 0.0617 | −668 | 0.0276 | 5.76×10⁻⁵ | 1.56 | 0.0011 |
| 10¹⁸ | 0.203 | −566 | 0.0650 | 1.90×10⁻⁴ | 1.56 | 0.0026 |
| 3×10¹⁸ | 0.597 | −473 | 0.133 | 5.63×10⁻⁴ | 1.57 | 0.0054 |
| 10¹⁹ | 1.92 | −373 | 0.266 | 0.00184 | 1.60 | 0.011 |
| 3×10¹⁹ | 5.46 | −284 | 0.439 | 0.00538 | 1.64 | 0.018 |
| 10²⁰ | 16.6 | −194 | 0.623 | 0.0171 | 1.72 | 0.025 |
| 3×10²⁰ | 47.2 | −120 | 0.676 | 0.0486 | 1.72 | 0.027 |

The power factor peaks, between those rows, at 0.684 μW/(cm K²), with 2.2×10²⁰ electrons per cm³ and S = −138 μV/K. The coarser mesh gives 0.687. The figure of merit peaks, between those rows, at 0.0272, with 2.1×10²⁰ electrons per cm³ and S = −142 μV/K. The coarser mesh gives 0.0274. The best row has zT = 6.76×10⁻⁵ W/(m K²) × 600 K / (0.0486 + 1.47) W/(m K) = 0.027.

With electrons at 900 K, the tensors that AMSET returned give:

| Electrons per cm³ | σ (S/cm) | S (μV/K) | S²σ (μW/(cm K²)) | κₑ (W/(m K)) | L (10⁻⁸ V²/K²) | zT |
| --- | --- | --- | --- | --- | --- | --- |
| 3×10¹⁷ | 0.0359 | −723 | 0.0187 | 4.31×10⁻⁵ | 1.33 | 0.0013 |
| 10¹⁸ | 0.119 | −619 | 0.0457 | 1.43×10⁻⁴ | 1.33 | 0.0031 |
| 3×10¹⁸ | 0.354 | −526 | 0.0977 | 4.24×10⁻⁴ | 1.33 | 0.0067 |
| 10¹⁹ | 1.16 | −424 | 0.208 | 0.00139 | 1.33 | 0.014 |
| 3×10¹⁹ | 3.39 | −332 | 0.373 | 0.00407 | 1.33 | 0.025 |
| 10²⁰ | 10.8 | −233 | 0.586 | 0.0130 | 1.34 | 0.040 |
| 3×10²⁰ | 30.8 | −144 | 0.639 | 0.0366 | 1.32 | 0.043 |
| 10²¹ | 80.8 | −39 | 0.125 | 0.0924 | 1.27 | 0.0080 |

The power factor peaks, between those rows, at 0.668 μW/(cm K²), with 2.1×10²⁰ electrons per cm³ and S = −173 μV/K. The coarser mesh gives 0.669. The figure of merit peaks, between those rows, at 0.0447, with 2.1×10²⁰ electrons per cm³ and S = −173 μV/K. The coarser mesh gives 0.0448. The best row has zT = 6.39×10⁻⁵ W/(m K²) × 900 K / (0.0366 + 1.32) W/(m K) = 0.043.

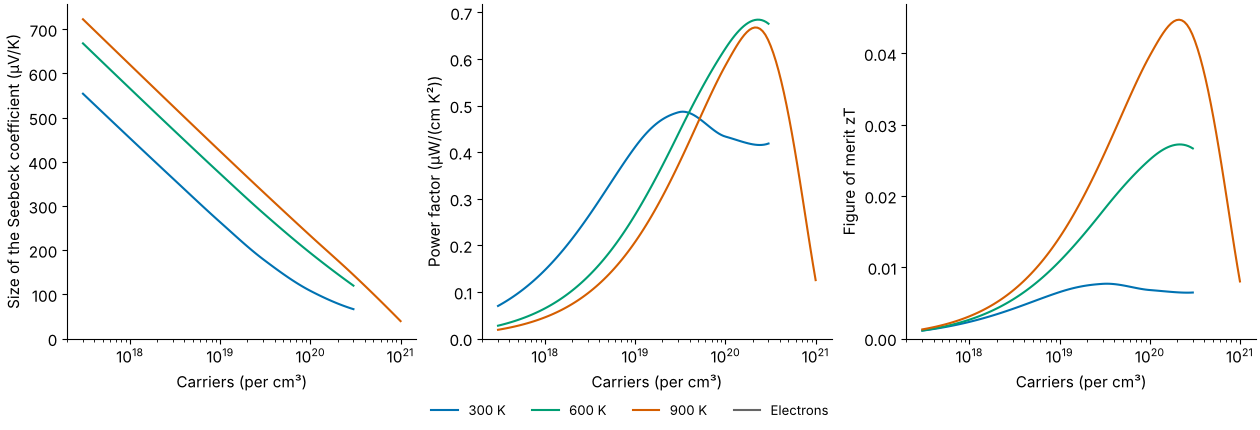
The Seebeck coefficient, power factor and figure of merit of SmMgScInF11 (F1) against doping, for grains side by side, with calculated scattering rates. Each curve ends at 10²¹ per cm³, or sooner where the Fermi level lies too deep in the band for these sums. The free path is too short for the Boltzmann equation for electrons at 600 and 900 K.

### Limits

The error bar on a Seebeck coefficient from the bands alone is its largest change when a tenth of the k-points is left out of the fit. An error bar on a value with calculated scattering is its change on a coarser mesh. That covers the sampling alone, and not the functional or the model. The electrons' coupling to polar phonons is α = 5.5, and AMSET's rates are only of the first order in it, so their mobility from the Boltzmann equation is rough. Along [1 1 2] the electrons' mass is over 3, so their motion that way would be by hopping, and band transport's values along it aren't to be believed. At 600 and 900 K the electrons' free path is no more than an atomic spacing, so the Boltzmann equation fails there, with all that rests on it. The 4f electrons are held in the core, so their levels and moments, which may trap or scatter carriers, are left out. No power factor is given for holes. The holes' conductivity mass is over 3 electron masses, so they would go only about an atomic spacing between collisions, and band transport doesn't describe them. The holes are so heavy that they may hop, and the Seebeck coefficient of a band then doesn't apply. The error bar on zT also has that of the lattice's conductivity, 57% at 300 K and taken as the same share when hot, added in quadrature. A power factor is only as good as the mobility, whose limits it shares, and so is zT. The bands are taken as rigid, and as they are at 0 K. Whether the crystal can be doped so far, or survives these temperatures, isn't decided here.
